# The search for the structures of Ta3Al5Te12N2

The nominal charges in Ta3Al5Te12N2 are Ta +5, Al +3, Te -2 and N -3. A search relaxed 40362 starts, in cells of up to 44 atoms, and found 4693 distinct states, numbered from the lowest. These energies come from a learned interatomic potential, not from DFT, and are for static structures at zero pressure. They are in meV per atom above the lowest state. A structure is given by its space group, its conventional cell in Å and degrees, and one atom of each site, with its Wyckoff position and fractional coordinates. Wave vectors and meshes refer to the primitive cell that was calculated, which isn't always the one printed. An atom's neighbours are those within 1.2 times the distance of its nearest, with each distance scaled by the two atoms' covalent radii, and any within the sum of those radii.

## The course of the search

Of the states, 6 lie within 5 meV/atom of the lowest, 35 within 10, 228 within 25, 1142 within 50 and 2956 within 100. After the first search, 3 more lineages each began from starts of their own, and then all were merged. Before the merger the first search ended at +15.2 meV/atom, and the others at +26.0, 0.0 and +19.6. No start reached the lowest state directly: it came from changing or reordering another, so a lower state may well exist. Within 50 meV/atom of it, starts reached 1142 states, 782 of them only once and 88 twice. By the Chao1 estimate about 3431 more in that range were missed.

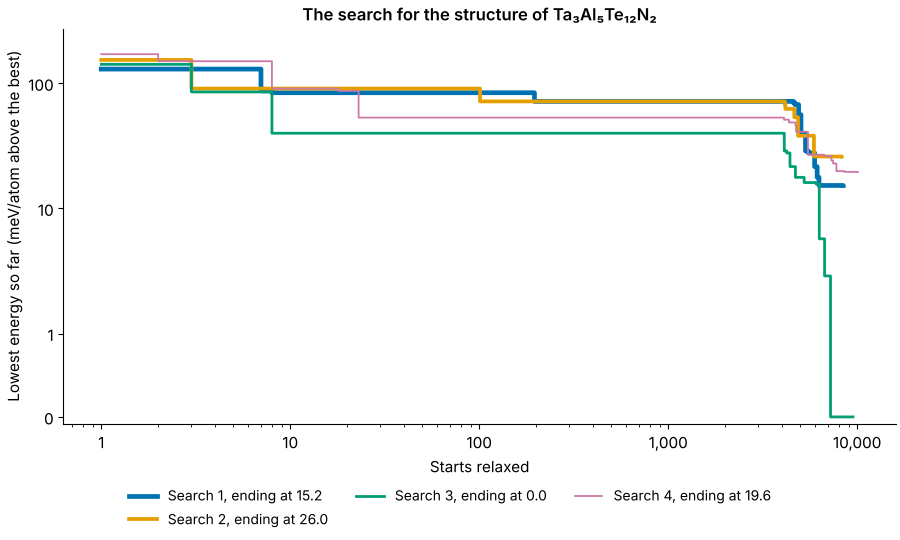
The lowest energy against the number of starts in 4 independent searches, which ended at 15.2, 26.0, 0.0 and 19.6 meV/atom above the lowest state. They were then merged, and 3,960 more starts, not shown, found nothing lower. The energy axis is linear up to 1 meV/atom and logarithmic above.

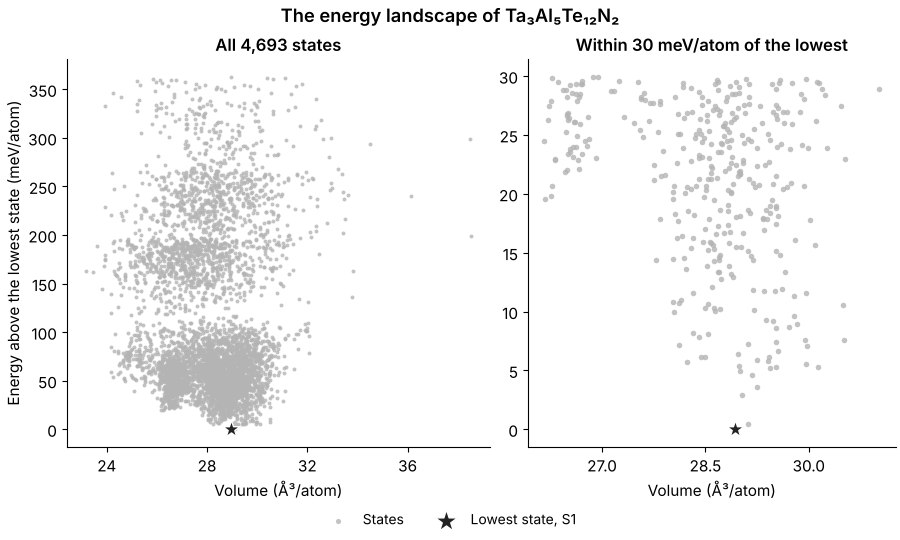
The energy and volume of the 4,693 states that the search relaxed fully, of which 359 lie within 30 meV/atom of the lowest. The lowest, S1, has space group P1 and 28.94 Å³/atom. Only the lower starts were followed to the end, so high states are under-counted.

## The low-lying structures

S1, with 44 atoms in the cell that was calculated:
P1; a 7.810, b 10.448, c 15.821, α 97.3, β 95.0, γ 92.9
Ta 0.772 0.436 0.777
Ta 0.096 0.536 0.895
Ta 0.049 0.407 0.647
Ta 0.290 0.346 0.792
Ta 0.505 0.540 0.896
Ta 0.470 0.417 0.646
Al 0.776 0.797 0.726
Al 0.703 0.244 0.395
Al 0.375 0.776 0.164
Al 0.898 0.093 0.186
Al 0.413 0.917 0.330
Al 0.286 0.796 0.725
Al 0.197 0.227 0.382
Al 0.850 0.826 0.117
Al 0.427 0.085 0.175
Al 0.876 0.892 0.322
Te 0.089 0.666 0.082
Te 0.983 0.380 0.451
Te 0.127 0.123 0.840
Te 0.033 0.942 0.691
Te 0.809 0.698 0.870
Te 0.751 0.247 0.632
Te 0.681 0.010 0.435
Te 0.827 0.023 0.018
Te 0.770 0.578 0.625
Te 0.300 0.376 0.973
Te 0.425 0.663 0.314
Te 0.678 0.264 0.231
Te 0.594 0.656 0.079
Te 0.460 0.378 0.451
Te 0.633 0.206 0.829
Te 0.536 0.943 0.689
Te 0.306 0.751 0.881
Te 0.254 0.204 0.626
Te 0.164 0.986 0.422
Te 0.478 0.057 0.012
Te 0.257 0.610 0.600
Te 0.794 0.403 0.955
Te 0.780 0.652 0.337
Te 0.180 0.245 0.215
N 0.063 0.457 0.774
N 0.400 0.938 0.219
N 0.495 0.481 0.770
N 0.879 0.934 0.217
Ta has 5 to 7 Te/N at 1.98–3.17 Å (uncounted ones from 3.09); Al has 4 Te/N at 1.78–2.79 Å; Te–Te contacts of 2.76–2.85 Å.
Volume 28.94 Å³/atom. Energy 0.0 meV/atom.
By those neighbours, the Ta polyhedra share corners, edges and faces with one another and form chains; the Al polyhedra share corners and edges with one another and form chains. All the bonds between cations and anions together form sheets.

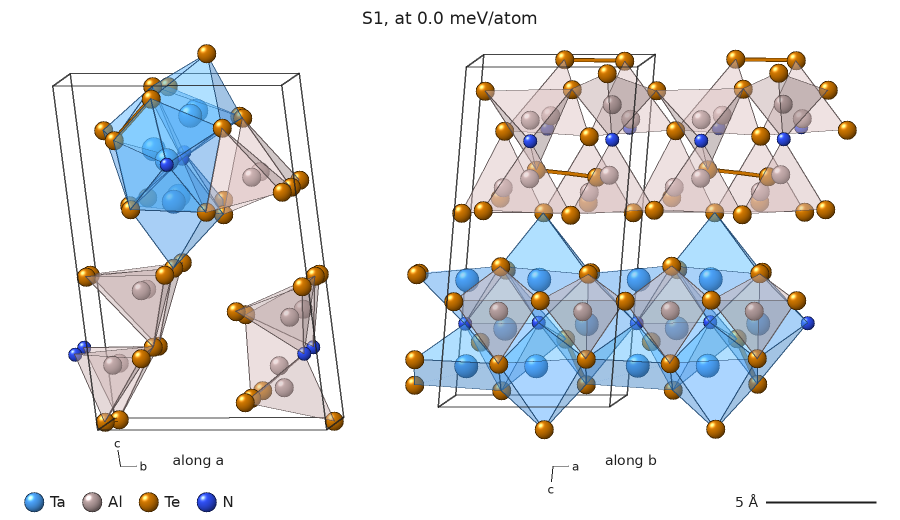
S1, at 0.0 meV/atom, seen along a (left) and along b (right), with its conventional cell outlined. Polyhedra are drawn round Ta and Al.

S2, with 44 atoms in the cell that was calculated:
P1; a 7.841, b 10.593, c 15.626, α 96.9, β 93.8, γ 94.3
Ta 0.768 0.438 0.777
Ta 0.089 0.532 0.896
Ta 0.043 0.405 0.644
Ta 0.268 0.349 0.787
Ta 0.497 0.535 0.895
Ta 0.465 0.414 0.642
Al 0.782 0.789 0.724
Al 0.702 0.241 0.390
Al 0.370 0.772 0.164
Al 0.901 0.085 0.182
Al 0.408 0.917 0.329
Al 0.296 0.786 0.721
Al 0.196 0.224 0.378
Al 0.848 0.819 0.116
Al 0.431 0.078 0.169
Al 0.869 0.890 0.322
Te 0.084 0.662 0.084
Te 0.983 0.376 0.445
Te 0.159 0.117 0.838
Te 0.048 0.931 0.690
Te 0.806 0.693 0.870
Te 0.737 0.247 0.630
Te 0.674 0.011 0.433
Te 0.836 0.013 0.013
Te 0.771 0.572 0.621
Te 0.288 0.369 0.971
Te 0.412 0.667 0.319
Te 0.686 0.255 0.224
Te 0.588 0.650 0.079
Te 0.461 0.373 0.445
Te 0.694 0.204 0.825
Te 0.549 0.931 0.686
Te 0.307 0.743 0.880
Te 0.243 0.205 0.622
Te 0.156 0.987 0.420
Te 0.491 0.051 0.005
Te 0.260 0.602 0.595
Te 0.785 0.403 0.958
Te 0.765 0.654 0.340
Te 0.187 0.235 0.208
N 0.053 0.456 0.772
N 0.400 0.934 0.216
N 0.489 0.471 0.769
N 0.877 0.929 0.215
Ta has 5 to 7 Te/N at 2.00–3.08 Å (uncounted ones from 3.10); Al has 4 Te/N at 1.78–2.80 Å; Te–Te contacts of 2.77–3.18 Å.
Volume 29.12 Å³/atom. Energy +0.4 meV/atom.
By those neighbours, the Ta polyhedra share corners, edges and faces with one another and form chains; the Al polyhedra share corners and edges with one another and form chains. All the bonds between cations and anions together form sheets.

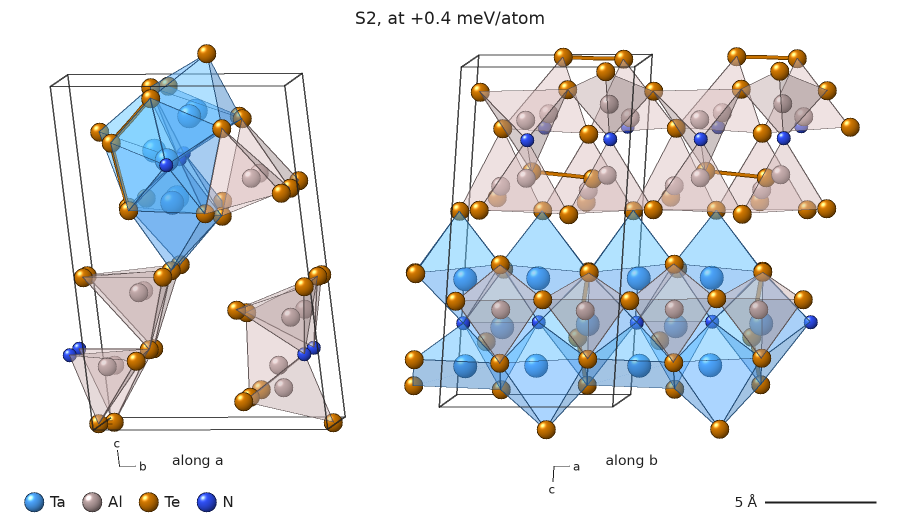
S2, at +0.4 meV/atom, seen along a (left) and along b (right), with its conventional cell outlined. Polyhedra are drawn round Ta and Al.

S3, with 44 atoms in the cell that was calculated:
P1; a 7.808, b 10.409, c 15.966, α 97.9, β 95.1, γ 92.8
Ta 0.767 0.426 0.775
Ta 0.092 0.531 0.892
Ta 0.045 0.400 0.646
Ta 0.284 0.337 0.789
Ta 0.503 0.534 0.893
Ta 0.465 0.408 0.644
Al 0.769 0.791 0.725
Al 0.699 0.237 0.396
Al 0.378 0.830 0.120
Al 0.885 0.093 0.186
Al 0.420 0.894 0.319
Al 0.280 0.792 0.720
Al 0.193 0.217 0.384
Al 0.845 0.822 0.115
Al 0.417 0.103 0.187
Al 0.885 0.888 0.318
Te 0.097 0.681 0.074
Te 0.980 0.371 0.453
Te 0.113 0.117 0.837
Te 0.024 0.936 0.688
Te 0.803 0.693 0.866
Te 0.748 0.238 0.630
Te 0.682 0.000 0.427
Te 0.797 0.022 0.018
Te 0.763 0.569 0.624
Te 0.297 0.372 0.970
Te 0.452 0.650 0.320
Te 0.675 0.272 0.234
Te 0.586 0.654 0.078
Te 0.456 0.369 0.452
Te 0.617 0.196 0.827
Te 0.530 0.942 0.687
Te 0.303 0.744 0.873
Te 0.248 0.195 0.624
Te 0.175 0.973 0.415
Te 0.444 0.033 0.022
Te 0.253 0.601 0.598
Te 0.793 0.400 0.952
Te 0.808 0.648 0.333
Te 0.164 0.252 0.220
N 0.058 0.450 0.772
N 0.399 0.944 0.216
N 0.490 0.472 0.768
N 0.876 0.933 0.213
Ta has 5 to 7 Te/N at 1.98–3.10 Å (uncounted ones from 3.09); Al has 4 Te/N at 1.78–2.86 Å; Te–Te contacts of 2.77–2.91 Å.
Volume 29.04 Å³/atom. Energy +2.9 meV/atom.
By those neighbours, the Ta polyhedra share corners, edges and faces with one another and form chains; the Al polyhedra share corners and edges with one another and form chains. All the bonds between cations and anions together form sheets.

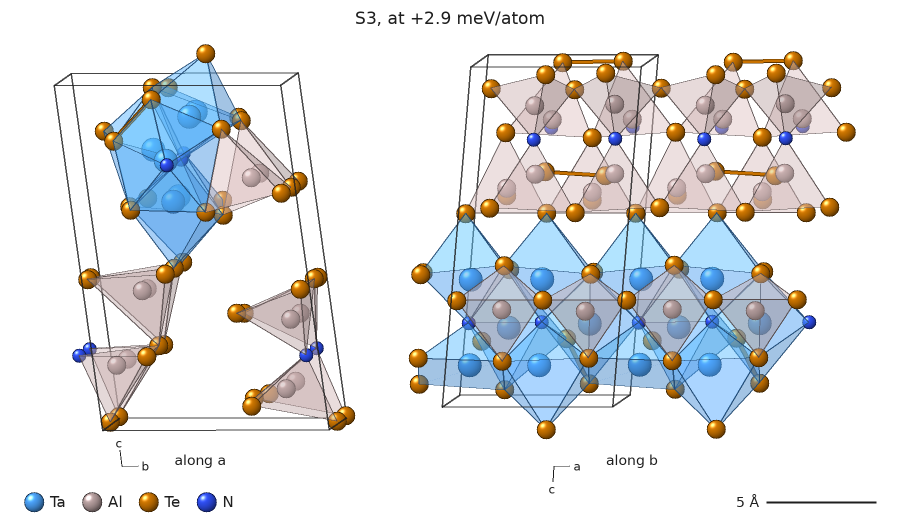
S3, at +2.9 meV/atom, seen along a (left) and along b (right), with its conventional cell outlined. Polyhedra are drawn round Ta and Al.

S4, with 44 atoms in the cell that was calculated:
P1; a 7.840, b 10.618, c 15.677, α 97.2, β 93.5, γ 94.9
Ta 0.751 0.439 0.788
Ta 0.072 0.536 0.906
Ta 0.028 0.406 0.655
Ta 0.249 0.351 0.798
Ta 0.481 0.539 0.905
Ta 0.450 0.415 0.653
Al 0.769 0.790 0.733
Al 0.691 0.242 0.403
Al 0.363 0.834 0.131
Al 0.881 0.091 0.194
Al 0.399 0.904 0.333
Al 0.285 0.789 0.726
Al 0.183 0.223 0.392
Al 0.830 0.823 0.127
Al 0.414 0.103 0.194
Al 0.862 0.895 0.333
Te 0.080 0.685 0.088
Te 0.973 0.377 0.458
Te 0.140 0.117 0.847
Te 0.037 0.932 0.699
Te 0.792 0.696 0.879
Te 0.721 0.248 0.641
Te 0.660 0.012 0.440
Te 0.798 0.017 0.025
Te 0.758 0.573 0.632
Te 0.267 0.374 0.981
Te 0.418 0.666 0.344
Te 0.678 0.270 0.237
Te 0.564 0.658 0.093
Te 0.450 0.373 0.457
Te 0.673 0.207 0.840
Te 0.542 0.936 0.697
Te 0.293 0.743 0.883
Te 0.225 0.206 0.633
Te 0.152 0.985 0.428
Te 0.447 0.031 0.027
Te 0.249 0.602 0.604
Te 0.766 0.412 0.970
Te 0.771 0.660 0.354
Te 0.164 0.248 0.223
N 0.037 0.459 0.783
N 0.387 0.948 0.226
N 0.473 0.472 0.780
N 0.861 0.935 0.225
Ta has 5 to 7 Te/N at 2.00–3.06 Å (uncounted ones from 3.08); Al has 4 Te/N at 1.78–2.87 Å; Te–Te contacts of 2.77–2.88 Å.
Volume 29.24 Å³/atom. Energy +3.6 meV/atom.
By those neighbours, the Ta polyhedra share corners, edges and faces with one another and form chains; the Al polyhedra share corners and edges with one another and form chains. All the bonds between cations and anions together form sheets.

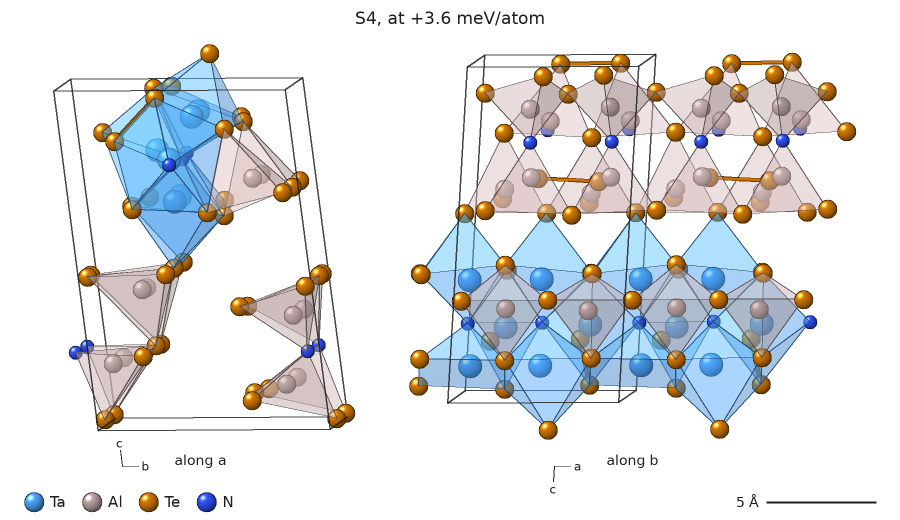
S4, at +3.6 meV/atom, seen along a (left) and along b (right), with its conventional cell outlined. Polyhedra are drawn round Ta and Al.

S5, with 44 atoms in the cell that was calculated:
P1; a 7.796, b 10.768, c 15.465, α 97.1, β 92.5, γ 94.0
Ta 0.768 0.462 0.776
Ta 0.076 0.538 0.902
Ta 0.050 0.421 0.645
Ta 0.254 0.360 0.791
Ta 0.488 0.538 0.900
Ta 0.461 0.423 0.645
Al 0.784 0.800 0.729
Al 0.715 0.233 0.398
Al 0.348 0.767 0.170
Al 0.920 0.078 0.189
Al 0.434 0.918 0.332
Al 0.304 0.802 0.728
Al 0.225 0.245 0.378
Al 0.841 0.814 0.132
Al 0.443 0.069 0.169
Al 0.929 0.907 0.340
Te 0.066 0.651 0.093
Te 0.990 0.376 0.449
Te 0.149 0.132 0.842
Te 0.053 0.938 0.693
Te 0.798 0.702 0.877
Te 0.743 0.256 0.653
Te 0.694 0.006 0.441
Te 0.847 0.000 0.021
Te 0.769 0.588 0.621
Te 0.273 0.374 0.975
Te 0.388 0.670 0.330
Te 0.696 0.240 0.230
Te 0.573 0.653 0.079
Te 0.488 0.385 0.450
Te 0.964 0.705 0.410
Te 0.559 0.956 0.718
Te 0.297 0.745 0.886
Te 0.240 0.217 0.627
Te 0.203 0.022 0.429
Te 0.509 0.058 0.004
Te 0.269 0.616 0.601
Te 0.772 0.380 0.935
Te 0.724 0.619 0.278
Te 0.201 0.232 0.206
N 0.049 0.472 0.774
N 0.410 0.927 0.216
N 0.486 0.468 0.774
N 0.903 0.927 0.227
Ta has 5 or 6 Te/N at 1.99–3.06 Å; Al has 4 Te/N at 1.79–2.81 Å; Te–Te contacts of 2.74–3.18 Å.
Volume 29.17 Å³/atom. Energy +4.6 meV/atom.
By those neighbours, the Ta polyhedra share corners, edges and faces with one another and form chains; the Al polyhedra share corners and edges with one another and form chains. All the bonds between cations and anions together form isolated groups and sheets.

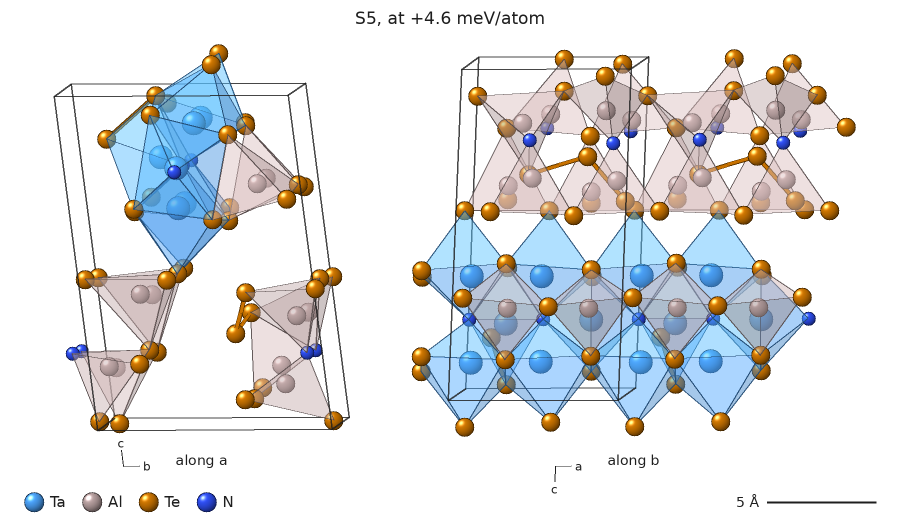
S5, at +4.6 meV/atom, seen along a (left) and along b (right), with its conventional cell outlined. Polyhedra are drawn round Ta and Al.

S6, with 44 atoms in the cell that was calculated:
P1; a 7.730, b 10.059, c 16.691, α 81.3, β 84.0, γ 90.0
Ta 0.381 0.649 0.784
Ta 0.089 0.470 0.890
Ta 0.643 0.596 0.652
Ta 0.880 0.651 0.787
Ta 0.628 0.465 0.889
Ta 0.178 0.596 0.652
Al 0.389 0.217 0.736
Al 0.966 0.787 0.406
Al 0.299 0.229 0.155
Al 0.249 0.910 0.190
Al 0.722 0.122 0.318
Al 0.895 0.217 0.733
Al 0.467 0.765 0.392
Al 0.818 0.169 0.124
Al 0.777 0.896 0.201
Al 0.243 0.109 0.324
Te 0.575 0.314 0.063
Te 0.704 0.631 0.465
Te 0.120 0.848 0.823
Te 0.152 0.063 0.690
Te 0.863 0.251 0.882
Te 0.915 0.784 0.629
Te 0.464 0.012 0.424
Te 0.867 0.954 0.042
Te 0.421 0.399 0.608
Te 0.839 0.619 0.962
Te 0.656 0.376 0.311
Te 0.500 0.742 0.234
Te 0.057 0.351 0.079
Te 0.201 0.628 0.465
Te 0.620 0.848 0.825
Te 0.651 0.064 0.694
Te 0.358 0.268 0.881
Te 0.416 0.800 0.626
Te 0.958 0.046 0.423
Te 0.221 0.927 0.035
Te 0.919 0.412 0.615
Te 0.347 0.603 0.954
Te 0.308 0.370 0.287
Te 0.006 0.730 0.257
N 0.133 0.540 0.772
N 0.259 0.071 0.222
N 0.635 0.540 0.771
N 0.769 0.066 0.222
Ta has 5 or 6 Te/N at 1.98–3.08 Å; Al has 4 Te/N at 1.78–2.79 Å; Te–Te contacts of 2.75–2.84 Å.
Volume 29.00 Å³/atom. Energy +4.9 meV/atom.
By those neighbours, the Ta polyhedra share corners and edges with one another and form chains; the Al polyhedra share corners and edges with one another and form chains. All the bonds between cations and anions together form sheets.

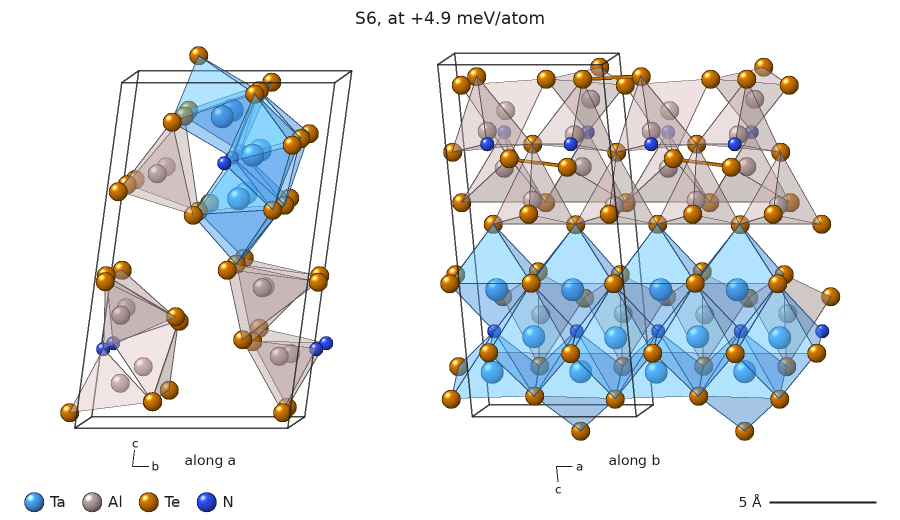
S6, at +4.9 meV/atom, seen along a (left) and along b (right), with its conventional cell outlined. Polyhedra are drawn round Ta and Al.

S7, with 44 atoms in the cell that was calculated:
P1; a 7.810, b 10.327, c 16.389, α 81.0, β 82.9, γ 88.0
Ta 0.206 0.571 0.769
Ta 0.889 0.458 0.883
Ta 0.964 0.591 0.640
Ta 0.721 0.659 0.780
Ta 0.479 0.465 0.882
Ta 0.541 0.599 0.641
Al 0.231 0.205 0.722
Al 0.305 0.767 0.395
Al 0.603 0.173 0.117
Al 0.130 0.918 0.176
Al 0.534 0.118 0.317
Al 0.739 0.204 0.716
Al 0.812 0.783 0.382
Al 0.122 0.228 0.148
Al 0.592 0.906 0.193
Al 0.068 0.102 0.319
Te 0.870 0.318 0.065
Te 0.039 0.627 0.451
Te 0.041 0.803 0.820
Te 0.004 0.058 0.683
Te 0.200 0.299 0.861
Te 0.253 0.763 0.626
Te 0.281 0.007 0.427
Te 0.245 0.951 0.017
Te 0.267 0.428 0.621
Te 0.657 0.625 0.956
Te 0.445 0.363 0.321
Te 0.347 0.737 0.238
Te 0.387 0.354 0.067
Te 0.560 0.632 0.450
Te 0.531 0.880 0.821
Te 0.499 0.064 0.677
Te 0.691 0.247 0.868
Te 0.759 0.805 0.617
Te 0.780 0.030 0.413
Te 0.592 0.967 0.030
Te 0.767 0.397 0.596
Te 0.151 0.595 0.941
Te 0.106 0.358 0.288
Te 0.863 0.757 0.221
N 0.933 0.523 0.761
N 0.577 0.069 0.217
N 0.499 0.546 0.764
N 0.104 0.071 0.213
Ta has 5 to 7 Te/N at 1.98–3.15 Å (uncounted ones from 3.10); Al has 4 Te/N at 1.78–2.83 Å; Te–Te contacts of 2.76–2.87 Å.
Volume 29.44 Å³/atom. Energy +5.2 meV/atom.
By those neighbours, the Ta polyhedra share corners, edges and faces with one another and form chains; the Al polyhedra share corners and edges with one another and form chains. All the bonds between cations and anions together form sheets.

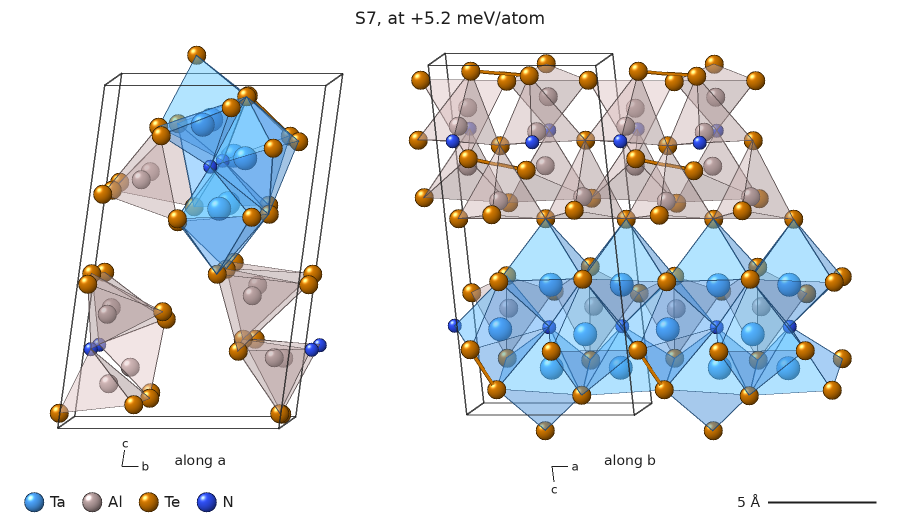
S7, at +5.2 meV/atom, seen along a (left) and along b (right), with its conventional cell outlined. Polyhedra are drawn round Ta and Al.

S8, with 44 atoms in the cell that was calculated:
P1; a 7.810, b 10.286, c 16.519, α 99.5, β 96.6, γ 91.4
Ta 0.774 0.425 0.774
Ta 0.103 0.536 0.888
Ta 0.044 0.398 0.649
Ta 0.294 0.339 0.786
Ta 0.513 0.543 0.888
Ta 0.467 0.405 0.647
Al 0.774 0.795 0.729
Al 0.689 0.233 0.393
Al 0.350 0.828 0.124
Al 0.896 0.099 0.193
Al 0.426 0.883 0.318
Al 0.277 0.794 0.723
Al 0.189 0.212 0.399
Al 0.873 0.827 0.115
Al 0.373 0.102 0.199
Al 0.893 0.882 0.312
Te 0.098 0.654 0.076
Te 0.967 0.368 0.461
Te 0.123 0.121 0.829
Te 0.017 0.936 0.684
Te 0.812 0.701 0.866
Te 0.751 0.232 0.632
Te 0.692 0.992 0.422
Te 0.921 0.035 0.029
Te 0.759 0.569 0.630
Te 0.322 0.378 0.962
Te 0.471 0.633 0.301
Te 0.650 0.260 0.233
Te 0.589 0.689 0.063
Te 0.452 0.368 0.459
Te 0.630 0.193 0.825
Te 0.525 0.940 0.690
Te 0.305 0.755 0.873
Te 0.251 0.190 0.623
Te 0.183 0.960 0.414
Te 0.277 0.035 0.037
Te 0.247 0.599 0.603
Te 0.807 0.406 0.946
Te 0.827 0.635 0.313
Te 0.150 0.272 0.248
N 0.064 0.453 0.771
N 0.387 0.939 0.221
N 0.496 0.474 0.767
N 0.887 0.934 0.214
Ta has 5 to 7 Te/N at 1.97–3.11 Å (uncounted ones from 3.15); Al has 4 Te/N at 1.78–2.80 Å; Te–Te contacts of 2.76–3.15 Å.
Volume 29.52 Å³/atom. Energy +5.3 meV/atom.
By those neighbours, the Ta polyhedra share corners, edges and faces with one another and form chains; the Al polyhedra share corners and edges with one another and form chains. All the bonds between cations and anions together form sheets.

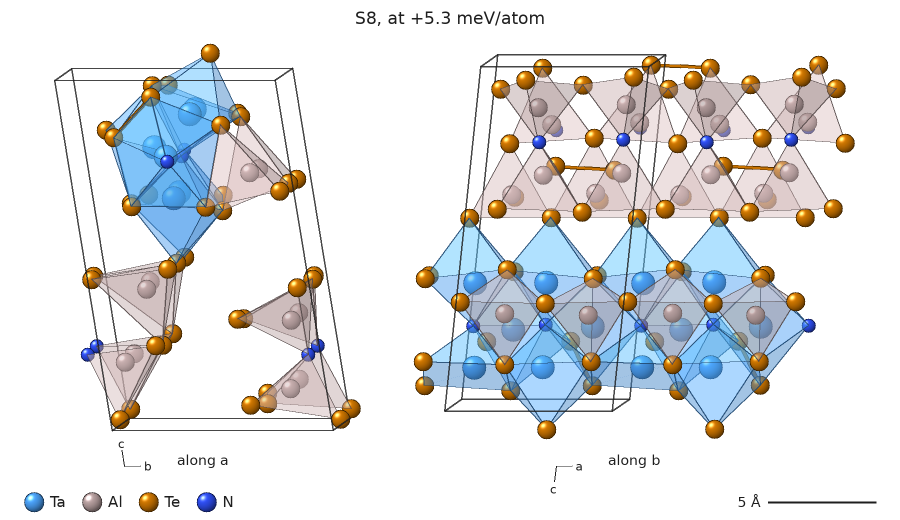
S8, at +5.3 meV/atom, seen along a (left) and along b (right), with its conventional cell outlined. Polyhedra are drawn round Ta and Al.

S9, with 44 atoms in the cell that was calculated:
P1; a 7.789, b 10.660, c 16.468, α 79.3, β 81.4, γ 84.9
Ta 0.215 0.525 0.773
Ta 0.891 0.443 0.893
Ta 0.958 0.572 0.648
Ta 0.694 0.630 0.785
Ta 0.478 0.445 0.895
Ta 0.547 0.573 0.648
Al 0.250 0.190 0.733
Al 0.300 0.767 0.411
Al 0.621 0.230 0.164
Al 0.129 0.911 0.199
Al 0.516 0.101 0.345
Al 0.774 0.188 0.730
Al 0.812 0.773 0.395
Al 0.159 0.171 0.123
Al 0.593 0.935 0.201
Al 0.039 0.110 0.324
Te 0.897 0.307 0.065
Te 0.050 0.619 0.461
Te 0.679 0.408 0.257
Te 0.035 0.029 0.728
Te 0.213 0.277 0.875
Te 0.233 0.740 0.653
Te 0.246 0.000 0.441
Te 0.245 0.974 0.036
Te 0.277 0.406 0.625
Te 0.645 0.608 0.962
Te 0.421 0.325 0.384
Te 0.373 0.750 0.254
Te 0.379 0.349 0.081
Te 0.561 0.626 0.462
Te 0.566 0.859 0.831
Te 0.538 0.060 0.690
Te 0.709 0.237 0.880
Te 0.739 0.781 0.626
Te 0.773 0.007 0.429
Te 0.598 0.952 0.043
Te 0.789 0.378 0.606
Te 0.155 0.606 0.922
Te 0.001 0.358 0.320
Te 0.862 0.769 0.233
N 0.935 0.519 0.772
N 0.573 0.085 0.237
N 0.497 0.517 0.772
N 0.102 0.070 0.223
Ta has 5 or 6 Te/N at 2.00–3.06 Å; Al has 4 Te/N at 1.79–2.76 Å; Te–Te contacts of 2.75–3.18 Å.
Volume 30.13 Å³/atom. Energy +5.3 meV/atom.
By those neighbours, the Ta polyhedra share corners, edges and faces with one another and form chains; the Al polyhedra share corners and edges with one another and form chains. All the bonds between cations and anions together form sheets.

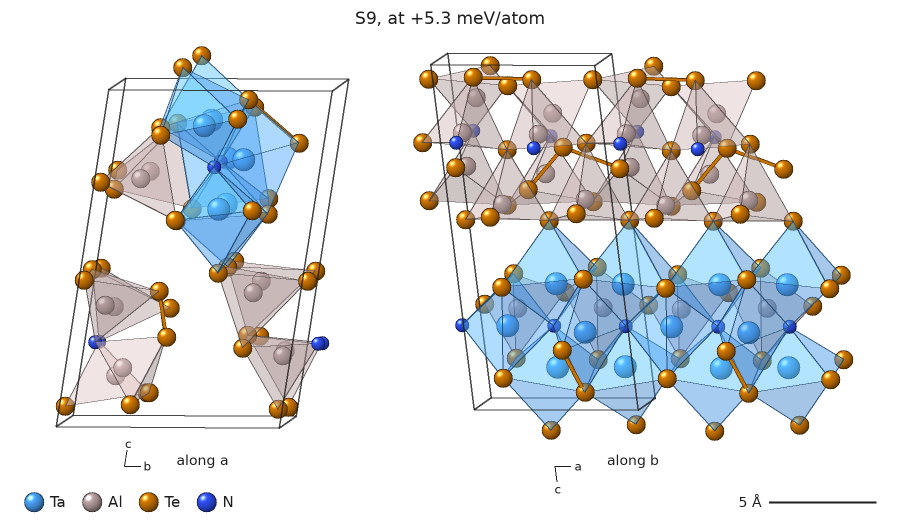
S9, at +5.3 meV/atom, seen along a (left) and along b (right), with its conventional cell outlined. Polyhedra are drawn round Ta and Al.

S10, with 44 atoms in the cell that was calculated:
P1; a 7.829, b 10.883, c 15.609, α 82.1, β 87.4, γ 75.6
Ta 0.256 0.479 0.228
Ta 0.039 0.508 0.082
Ta 0.968 0.430 0.346
Ta 0.793 0.375 0.199
Ta 0.473 0.511 0.083
Ta 0.560 0.426 0.346
Al 0.149 0.788 0.263
Al 0.307 0.240 0.588
Al 0.657 0.831 0.872
Al 0.118 0.080 0.815
Al 0.638 0.895 0.665
Al 0.634 0.782 0.245
Al 0.811 0.226 0.608
Al 0.203 0.773 0.822
Al 0.581 0.095 0.803
Al 0.168 0.917 0.655
Te 0.965 0.669 0.901
Te 0.002 0.379 0.540
Te 0.837 0.136 0.146
Te 0.834 0.924 0.287
Te 0.178 0.715 0.107
Te 0.325 0.257 0.348
Te 0.387 0.008 0.549
Te 0.190 0.048 0.980
Te 0.206 0.591 0.384
Te 0.807 0.376 0.019
Te 0.649 0.656 0.655
Te 0.286 0.258 0.755
Te 0.486 0.654 0.905
Te 0.526 0.377 0.540
Te 0.327 0.271 0.132
Te 0.340 0.945 0.255
Te 0.695 0.685 0.101
Te 0.842 0.218 0.358
Te 0.878 0.989 0.565
Te 0.550 0.024 0.972
Te 0.689 0.626 0.390
Te 0.305 0.401 0.967
Te 0.291 0.666 0.668
Te 0.802 0.241 0.777
N 0.993 0.465 0.217
N 0.631 0.937 0.772
N 0.529 0.464 0.217
N 0.155 0.935 0.768
Ta has 5 to 7 Te/N at 2.00–3.12 Å; Al has 4 Te/N at 1.78–2.81 Å; Te–Te contacts of 2.75–3.01 Å.
Volume 28.99 Å³/atom. Energy +5.3 meV/atom.
By those neighbours, the Ta polyhedra share corners, edges and faces with one another and form chains; the Al polyhedra share corners and edges with one another and form chains. All the bonds between cations and anions together form sheets.

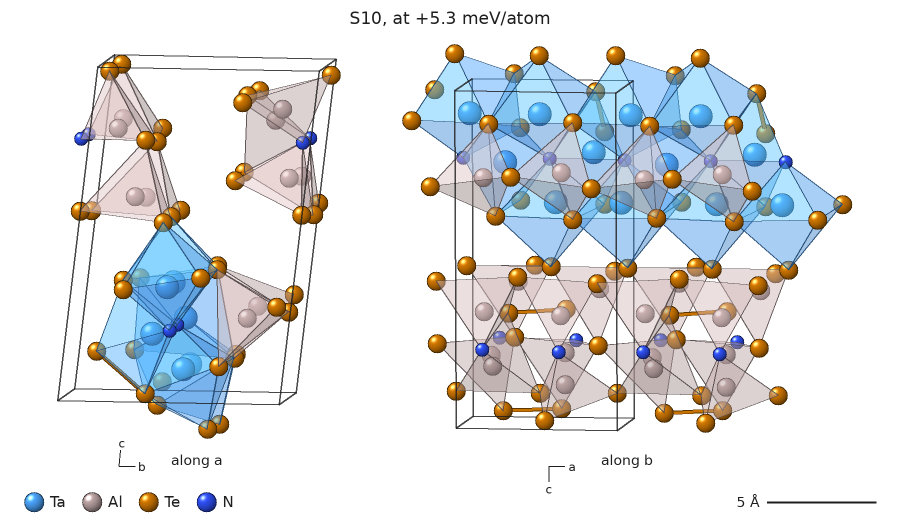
S10, at +5.3 meV/atom, seen along a (left) and along b (right), with its conventional cell outlined. Polyhedra are drawn round Ta and Al.

S11, with 44 atoms in the cell that was calculated:
P1; a 7.821, b 11.059, c 16.331, α 78.4, β 85.0, γ 72.4
Ta 0.260 0.453 0.229
Ta 0.952 0.537 0.108
Ta 0.965 0.405 0.353
Ta 0.800 0.348 0.216
Ta 0.537 0.541 0.108
Ta 0.555 0.404 0.354
Al 0.114 0.791 0.273
Al 0.298 0.217 0.596
Al 0.650 0.828 0.883
Al 0.075 0.100 0.812
Al 0.678 0.879 0.683
Al 0.585 0.798 0.273
Al 0.798 0.213 0.613
Al 0.173 0.831 0.891
Al 0.548 0.093 0.802
Al 0.185 0.885 0.694
Te 0.965 0.682 0.932
Te 0.992 0.357 0.538
Te 0.794 0.124 0.168
Te 0.790 0.925 0.311
Te 0.165 0.707 0.130
Te 0.336 0.235 0.349
Te 0.405 0.977 0.579
Te 0.140 0.033 0.978
Te 0.187 0.569 0.377
Te 0.823 0.378 0.039
Te 0.773 0.635 0.676
Te 0.250 0.266 0.750
Te 0.478 0.658 0.926
Te 0.505 0.359 0.541
Te 0.319 0.382 0.076
Te 0.276 0.955 0.279
Te 0.658 0.745 0.126
Te 0.851 0.194 0.376
Te 0.914 0.975 0.589
Te 0.495 0.035 0.967
Te 0.668 0.601 0.394
Te 0.105 0.624 0.601
Te 0.314 0.635 0.723
Te 0.750 0.250 0.772
N 0.977 0.457 0.229
N 0.629 0.932 0.782
N 0.536 0.464 0.230
N 0.142 0.940 0.792
Ta has 5 or 6 Te/N at 2.00–3.01 Å; Al has 4 Te/N at 1.78–2.81 Å; Te–Te contacts of 2.73–2.87 Å.
Volume 29.95 Å³/atom. Energy +5.6 meV/atom.
By those neighbours, the Ta polyhedra share corners, edges and faces with one another and form chains; the Al polyhedra share corners and edges with one another and form chains. All the bonds between cations and anions together form isolated groups and sheets.

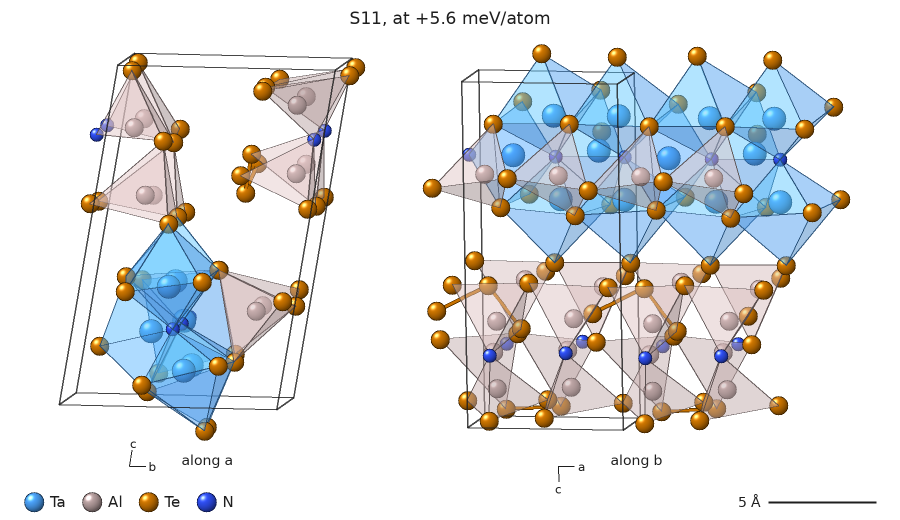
S11, at +5.6 meV/atom, seen along a (left) and along b (right), with its conventional cell outlined. Polyhedra are drawn round Ta and Al.

S12, with 44 atoms in the cell that was calculated:
P1; a 7.748, b 10.839, c 15.726, α 94.1, β 94.5, γ 108.5
Ta 0.387 0.415 0.782
Ta 0.149 0.509 0.898
Ta 0.055 0.401 0.648
Ta 0.821 0.325 0.790
Ta 0.748 0.519 0.898
Ta 0.639 0.412 0.647
Al 0.540 0.795 0.738
Al 0.237 0.241 0.392
Al 0.424 0.830 0.148
Al 0.910 0.102 0.156
Al 0.314 0.911 0.321
Al 0.053 0.786 0.730
Al 0.739 0.272 0.371
Al 0.049 0.893 0.152
Al 0.393 0.097 0.157
Al 0.832 0.931 0.315
Te 0.201 0.596 0.086
Te 0.055 0.383 0.455
Te 0.880 0.092 0.831
Te 0.359 0.948 0.695
Te 0.516 0.681 0.881
Te 0.268 0.239 0.633
Te 0.122 0.990 0.431
Te 0.585 0.978 0.040
Te 0.415 0.577 0.635
Te 0.875 0.332 0.969
Te 0.281 0.671 0.347
Te 0.245 0.276 0.233
Te 0.873 0.642 0.093
Te 0.560 0.399 0.452
Te 0.428 0.177 0.834
Te 0.846 0.922 0.681
Te 0.054 0.736 0.887
Te 0.738 0.197 0.621
Te 0.633 0.030 0.408
Te 0.119 0.057 0.032
Te 0.940 0.610 0.601
Te 0.411 0.386 0.963
Te 0.581 0.701 0.258
Te 0.729 0.269 0.204
N 0.104 0.437 0.775
N 0.296 0.930 0.204
N 0.686 0.468 0.773
N 0.909 0.962 0.213
Ta has 5 to 7 Te/N at 1.99–3.12 Å (uncounted ones from 3.20); Al has 4 or 5 Te/N at 1.76–2.93 Å; Te–Te contacts of 2.75–3.07 Å.
Volume 28.23 Å³/atom. Energy +5.7 meV/atom.
By those neighbours, the Ta polyhedra share corners, edges and faces with one another and form chains; the Al polyhedra share corners and edges with one another and form chains. All the bonds between cations and anions together form sheets.

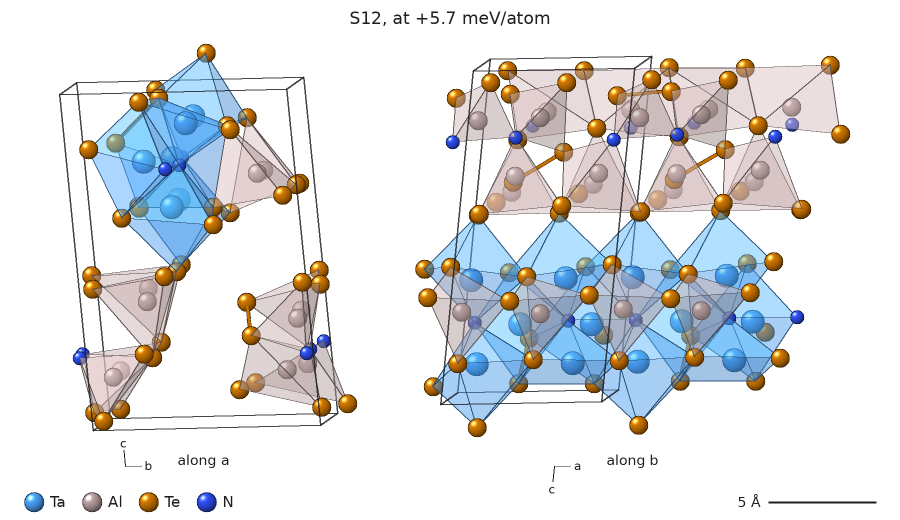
S12, at +5.7 meV/atom, seen along a (left) and along b (right), with its conventional cell outlined. Polyhedra are drawn round Ta and Al.

S13, with 44 atoms in the cell that was calculated:
P1; a 7.856, b 11.224, c 14.856, α 85.7, β 82.1, γ 89.5
Ta 0.224 0.560 0.778
Ta 0.898 0.460 0.900
Ta 0.965 0.600 0.642
Ta 0.719 0.642 0.799
Ta 0.489 0.462 0.900
Ta 0.554 0.601 0.642
Al 0.248 0.238 0.691
Al 0.323 0.775 0.384
Al 0.611 0.222 0.173
Al 0.136 0.930 0.170
Al 0.574 0.081 0.342
Al 0.750 0.227 0.688
Al 0.830 0.793 0.372
Al 0.151 0.184 0.119
Al 0.605 0.932 0.168
Al 0.112 0.102 0.333
Te 0.893 0.319 0.088
Te 0.051 0.648 0.435
Te 0.685 0.879 0.822
Te 0.015 0.097 0.663
Te 0.208 0.318 0.857
Te 0.257 0.757 0.641
Te 0.306 0.986 0.444
Te 0.223 0.010 0.996
Te 0.271 0.453 0.604
Te 0.670 0.608 0.992
Te 0.530 0.314 0.345
Te 0.364 0.767 0.206
Te 0.392 0.343 0.089
Te 0.575 0.651 0.435
Te 0.192 0.780 0.835
Te 0.505 0.106 0.647
Te 0.704 0.275 0.859
Te 0.760 0.797 0.636
Te 0.825 0.010 0.431
Te 0.575 0.995 0.995
Te 0.779 0.423 0.580
Te 0.170 0.581 0.973
Te 0.174 0.322 0.365
Te 0.867 0.787 0.190
N 0.945 0.541 0.775
N 0.601 0.069 0.221
N 0.504 0.546 0.775
N 0.128 0.073 0.215
Ta has 5 to 7 Te/N at 2.00–3.06 Å (uncounted ones from 3.09); Al has 4 Te/N at 1.78–2.82 Å; Te–Te contacts of 2.76–3.00 Å.
Volume 29.41 Å³/atom. Energy +5.8 meV/atom.
By those neighbours, the Ta polyhedra share corners, edges and faces with one another and form chains; the Al polyhedra share corners and edges with one another and form chains. All the bonds between cations and anions together form sheets.

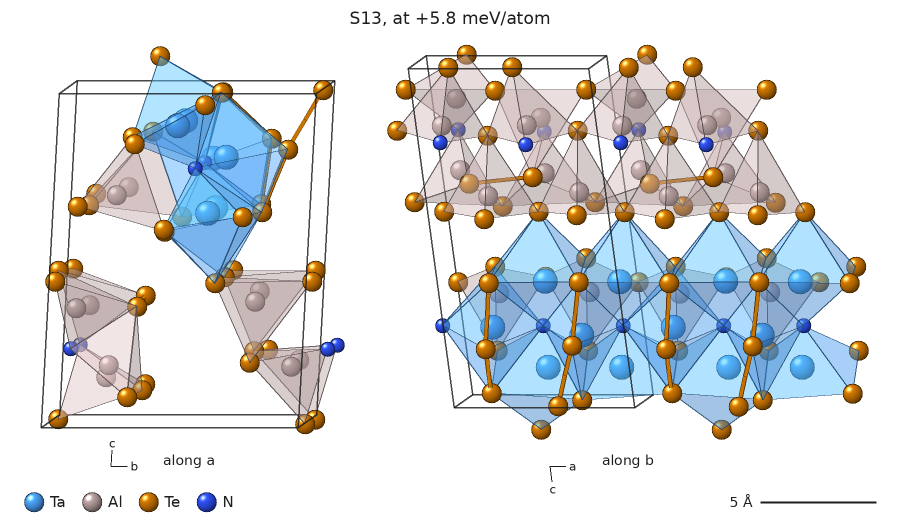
S13, at +5.8 meV/atom, seen along a (left) and along b (right), with its conventional cell outlined. Polyhedra are drawn round Ta and Al.

S14, with 44 atoms in the cell that was calculated:
P1; a 7.827, b 10.191, c 16.459, α 99.5, β 96.3, γ 90.3
Ta 0.778 0.393 0.775
Ta 0.094 0.529 0.887
Ta 0.038 0.398 0.645
Ta 0.280 0.334 0.782
Ta 0.515 0.526 0.887
Ta 0.460 0.398 0.645
Al 0.768 0.788 0.729
Al 0.691 0.236 0.397
Al 0.382 0.829 0.117
Al 0.877 0.100 0.187
Al 0.432 0.886 0.312
Al 0.271 0.792 0.727
Al 0.186 0.218 0.385
Al 0.849 0.823 0.112
Al 0.407 0.105 0.191
Al 0.897 0.885 0.309
Te 0.107 0.683 0.065
Te 0.966 0.372 0.457
Te 0.022 0.158 0.820
Te 0.006 0.936 0.688
Te 0.799 0.689 0.865
Te 0.744 0.223 0.625
Te 0.694 0.991 0.420
Te 0.778 0.031 0.022
Te 0.746 0.563 0.629
Te 0.317 0.372 0.962
Te 0.485 0.636 0.309
Te 0.658 0.277 0.241
Te 0.598 0.651 0.070
Te 0.443 0.370 0.456
Te 0.559 0.164 0.818
Te 0.516 0.938 0.687
Te 0.305 0.745 0.875
Te 0.241 0.185 0.618
Te 0.185 0.966 0.406
Te 0.427 0.039 0.029
Te 0.241 0.601 0.603
Te 0.821 0.395 0.946
Te 0.838 0.635 0.307
Te 0.149 0.261 0.226
N 0.056 0.456 0.766
N 0.403 0.941 0.214
N 0.498 0.456 0.766
N 0.881 0.935 0.209
Ta has 5 to 8 Te/N at 1.98–3.20 Å (uncounted ones from 3.09); Al has 4 Te/N at 1.78–2.81 Å; Te–Te contacts of 2.76–2.88 Å.
Volume 29.25 Å³/atom. Energy +5.9 meV/atom.
By those neighbours, the Ta polyhedra share corners, edges and faces with one another and form chains; the Al polyhedra share corners and edges with one another and form chains. All the bonds between cations and anions together form sheets.

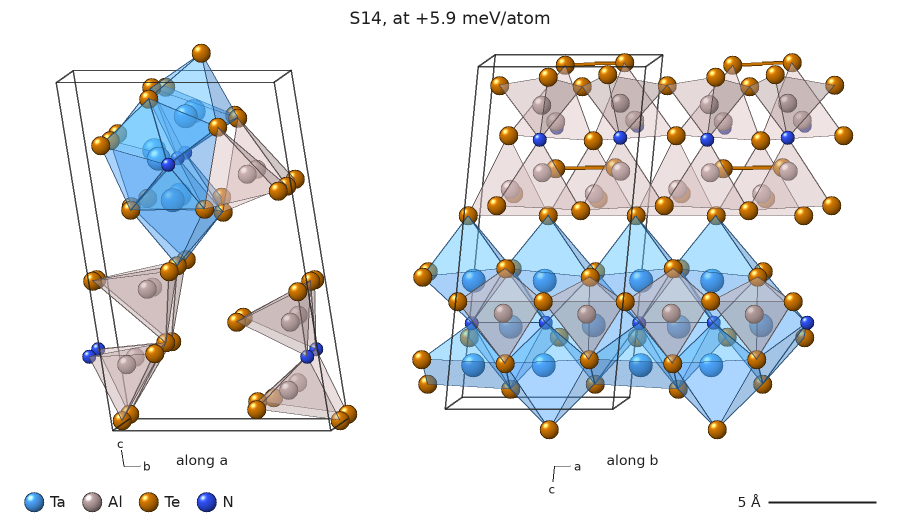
S14, at +5.9 meV/atom, seen along a (left) and along b (right), with its conventional cell outlined. Polyhedra are drawn round Ta and Al.

S15, with 44 atoms in the cell that was calculated:
P1; a 7.766, b 10.875, c 15.733, α 93.1, β 92.9, γ 108.7
Ta 0.400 0.413 0.784
Ta 0.159 0.512 0.899
Ta 0.084 0.413 0.651
Ta 0.840 0.327 0.792
Ta 0.747 0.512 0.899
Ta 0.669 0.423 0.649
Al 0.568 0.803 0.740
Al 0.293 0.254 0.409
Al 0.359 0.870 0.121
Al 0.908 0.091 0.253
Al 0.458 0.930 0.335
Al 0.075 0.792 0.729
Al 0.787 0.293 0.381
Al 0.902 0.889 0.106
Al 0.375 0.114 0.191
Al 0.102 0.890 0.277
Te 0.191 0.618 0.088
Te 0.107 0.402 0.460
Te 0.920 0.101 0.836
Te 0.388 0.957 0.698
Te 0.523 0.676 0.879
Te 0.295 0.248 0.635
Te 0.234 0.008 0.436
Te 0.641 0.947 0.032
Te 0.446 0.588 0.640
Te 0.886 0.332 0.972
Te 0.033 0.652 0.317
Te 0.228 0.283 0.247
Te 0.838 0.629 0.081
Te 0.608 0.424 0.454
Te 0.466 0.177 0.833
Te 0.878 0.936 0.686
Te 0.051 0.731 0.882
Te 0.769 0.209 0.622
Te 0.777 0.055 0.406
Te 0.209 0.022 0.038
Te 0.974 0.622 0.602
Te 0.402 0.383 0.964
Te 0.398 0.690 0.357
Te 0.729 0.256 0.209
N 0.122 0.443 0.778
N 0.342 0.949 0.231
N 0.701 0.468 0.773
N 0.935 0.939 0.218
Ta has 5 to 7 Te/N at 1.97–3.07 Å (uncounted ones from 3.09); Al has 4 Te/N at 1.78–2.74 Å; Te–Te contacts of 2.76–3.14 Å.
Volume 28.49 Å³/atom. Energy +6.1 meV/atom.
By those neighbours, the Ta polyhedra share corners, edges and faces with one another and form chains; the Al polyhedra share corners and edges with one another and form chains. All the bonds between cations and anions together form sheets.

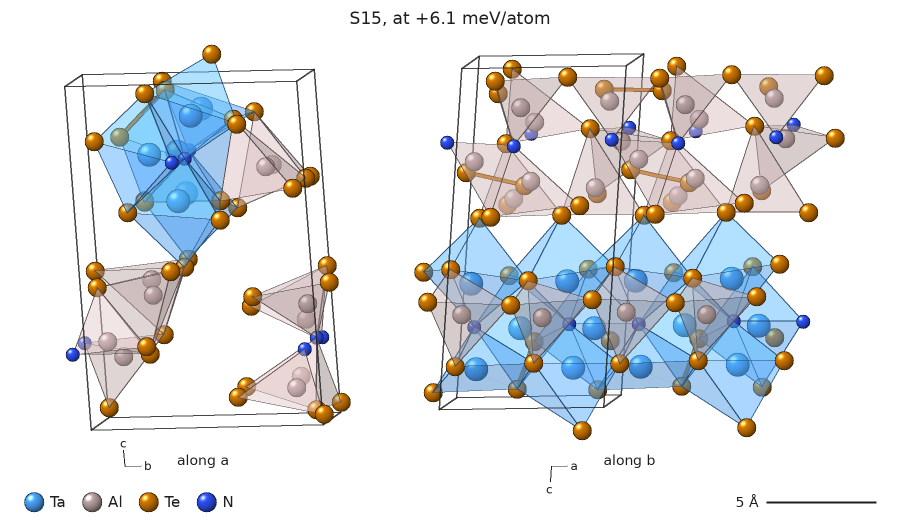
S15, at +6.1 meV/atom, seen along a (left) and along b (right), with its conventional cell outlined. Polyhedra are drawn round Ta and Al.

S16, with 44 atoms in the cell that was calculated:
P1; a 7.816, b 11.080, c 15.078, α 94.7, β 96.0, γ 90.3
Ta 0.760 0.448 0.777
Ta 0.079 0.539 0.897
Ta 0.026 0.389 0.646
Ta 0.265 0.353 0.800
Ta 0.490 0.538 0.899
Ta 0.441 0.391 0.646
Al 0.743 0.760 0.690
Al 0.682 0.217 0.389
Al 0.345 0.762 0.168
Al 0.864 0.070 0.174
Al 0.429 0.900 0.347
Al 0.242 0.770 0.688
Al 0.174 0.196 0.379
Al 0.817 0.820 0.112
Al 0.399 0.050 0.179
Al 0.890 0.885 0.326
Te 0.069 0.687 0.066
Te 0.954 0.343 0.444
Te 0.297 0.118 0.825
Te 0.981 0.900 0.659
Te 0.774 0.690 0.855
Te 0.737 0.233 0.671
Te 0.697 0.003 0.442
Te 0.768 0.005 0.999
Te 0.728 0.541 0.603
Te 0.299 0.391 0.988
Te 0.508 0.688 0.412
Te 0.633 0.227 0.215
Te 0.582 0.652 0.084
Te 0.431 0.337 0.446
Te 0.253 0.607 0.279
Te 0.491 0.893 0.646
Te 0.281 0.728 0.856
Te 0.233 0.190 0.641
Te 0.169 0.974 0.431
Te 0.417 0.007 0.006
Te 0.220 0.569 0.585
Te 0.795 0.391 0.949
Te 0.839 0.659 0.353
Te 0.144 0.204 0.202
N 0.039 0.454 0.774
N 0.400 0.908 0.228
N 0.481 0.454 0.775
N 0.865 0.921 0.212
Ta has 5 or 6 Te/N at 2.00–3.04 Å; Al has 4 Te/N at 1.79–2.76 Å; Te–Te contacts of 2.76–3.14 Å.
Volume 29.42 Å³/atom. Energy +6.2 meV/atom.
By those neighbours, the Ta polyhedra share corners, edges and faces with one another and form chains; the Al polyhedra share corners and edges with one another and form chains. All the bonds between cations and anions together form sheets.

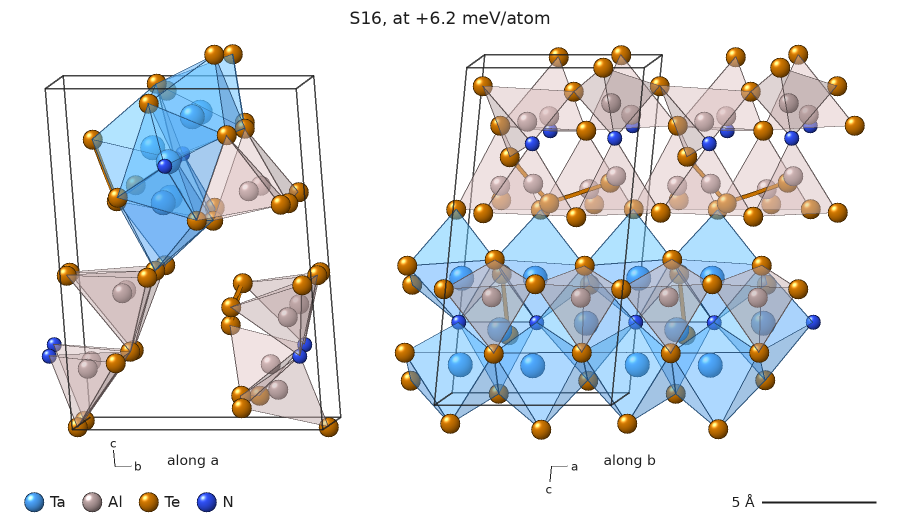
S16, at +6.2 meV/atom, seen along a (left) and along b (right), with its conventional cell outlined. Polyhedra are drawn round Ta and Al.

S17, with 44 atoms in the cell that was calculated:
P1; a 7.739, b 11.272, c 14.999, α 84.8, β 87.4, γ 73.9
Ta 0.035 0.553 0.777
Ta 0.342 0.498 0.906
Ta 0.332 0.581 0.641
Ta 0.499 0.661 0.789
Ta 0.755 0.488 0.907
Ta 0.740 0.581 0.642
Al 0.169 0.214 0.742
Al 0.979 0.730 0.352
Al 0.388 0.192 0.169
Al 0.131 0.955 0.151
Al 0.622 0.084 0.331
Al 0.692 0.205 0.736
Al 0.482 0.738 0.351
Al 0.818 0.151 0.159
Al 0.655 0.955 0.141
Al 0.066 0.060 0.337
Te 0.394 0.416 0.100
Te 0.274 0.618 0.452
Te 0.497 0.891 0.837
Te 0.483 0.078 0.688
Te 0.122 0.324 0.894
Te 0.961 0.751 0.657
Te 0.875 0.939 0.433
Te 0.361 0.042 0.049
Te 0.104 0.412 0.625
Te 0.480 0.671 0.976
Te 0.603 0.314 0.361
Te 0.241 0.730 0.224
Te 0.761 0.391 0.106
Te 0.774 0.607 0.446
Te 0.983 0.638 0.949
Te 0.000 0.054 0.728
Te 0.623 0.285 0.893
Te 0.451 0.785 0.619
Te 0.384 0.972 0.403
Te 0.896 0.992 0.023
Te 0.619 0.381 0.607
Te 0.961 0.268 0.415
Te 0.173 0.351 0.276
Te 0.736 0.735 0.218
N 0.316 0.554 0.776
N 0.617 0.097 0.207
N 0.759 0.544 0.776
N 0.018 0.076 0.221
Ta has 5 or 6 Te/N at 2.00–2.99 Å (uncounted ones from 3.09); Al has 4 or 5 Te/N at 1.77–2.79 Å; Te–Te contacts of 2.78–3.12 Å.
Volume 28.44 Å³/atom. Energy +6.2 meV/atom.
By those neighbours, the Ta polyhedra share corners, edges and faces with one another and form chains; the Al polyhedra share corners and edges with one another and form chains. All the bonds between cations and anions together form sheets.

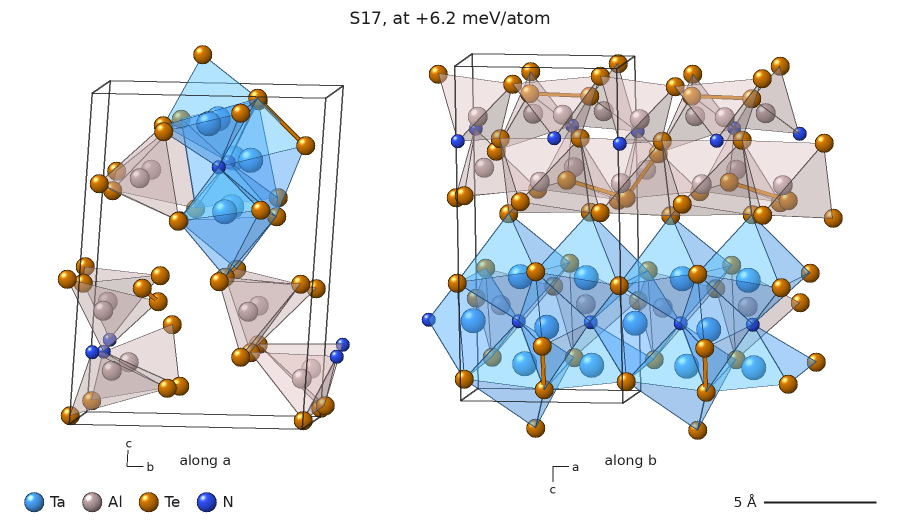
S17, at +6.2 meV/atom, seen along a (left) and along b (right), with its conventional cell outlined. Polyhedra are drawn round Ta and Al.

S18, with 44 atoms in the cell that was calculated:
P1; a 7.721, b 10.129, c 16.615, α 81.2, β 83.2, γ 90.0
Ta 0.287 0.651 0.778
Ta 0.988 0.473 0.885
Ta 0.088 0.599 0.645
Ta 0.785 0.654 0.781
Ta 0.530 0.469 0.884
Ta 0.552 0.599 0.645
Al 0.801 0.221 0.724
Al 0.385 0.786 0.388
Al 0.189 0.173 0.113
Al 0.173 0.898 0.190
Al 0.140 0.119 0.308
Al 0.297 0.217 0.729
Al 0.884 0.768 0.397
Al 0.718 0.172 0.117
Al 0.698 0.896 0.192
Al 0.669 0.119 0.311
Te 0.469 0.317 0.064
Te 0.127 0.631 0.458
Te 0.026 0.849 0.818
Te 0.560 0.065 0.687
Te 0.763 0.256 0.874
Te 0.327 0.802 0.619
Te 0.879 0.016 0.418
Te 0.797 0.957 0.031
Te 0.331 0.401 0.602
Te 0.737 0.621 0.959
Te 0.084 0.371 0.305
Te 0.425 0.736 0.232
Te 0.962 0.348 0.069
Te 0.608 0.631 0.458
Te 0.525 0.850 0.820
Te 0.060 0.065 0.685
Te 0.261 0.277 0.873
Te 0.826 0.785 0.622
Te 0.378 0.040 0.408
Te 0.156 0.957 0.029
Te 0.830 0.416 0.606
Te 0.245 0.606 0.950
Te 0.727 0.371 0.305
Te 0.924 0.723 0.244
N 0.037 0.544 0.766
N 0.172 0.065 0.210
N 0.542 0.543 0.766
N 0.687 0.063 0.214
Ta has 5 or 6 Te/N at 1.98–3.06 Å (uncounted ones from 3.11); Al has 4 Te/N at 1.78–2.80 Å; Te–Te contacts of 2.76–2.85 Å.
Volume 28.98 Å³/atom. Energy +6.4 meV/atom.
By those neighbours, the Ta polyhedra share corners and edges with one another and form chains; the Al polyhedra share corners and edges with one another and form chains. All the bonds between cations and anions together form chains.

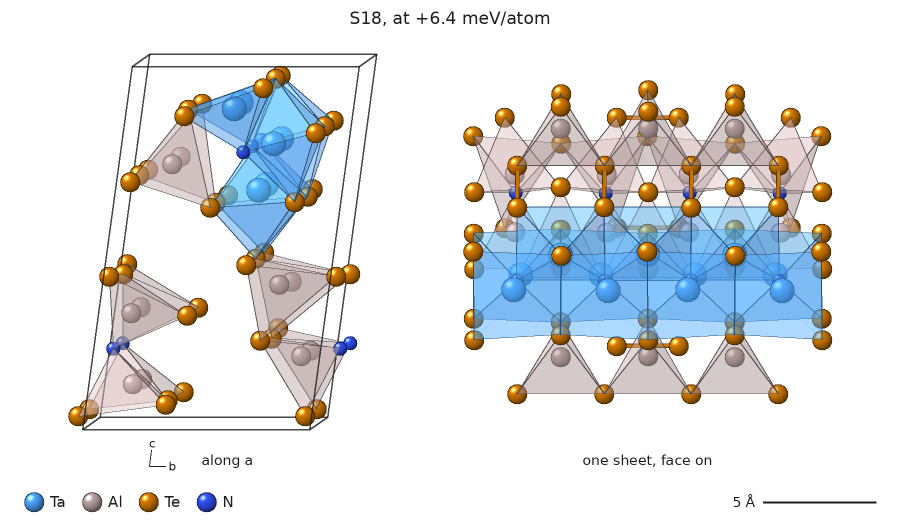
S18, at +6.4 meV/atom, seen along a (left) and as one sheet, face on (right), with its conventional cell outlined. Polyhedra are drawn round Ta and Al.

S19, with 44 atoms in the cell that was calculated:
P1; a 7.844, b 10.679, c 15.757, α 97.6, β 92.6, γ 95.4
Ta 0.745 0.446 0.793
Ta 0.063 0.541 0.910
Ta 0.024 0.411 0.660
Ta 0.240 0.357 0.801
Ta 0.473 0.544 0.909
Ta 0.446 0.419 0.658
Al 0.770 0.793 0.741
Al 0.693 0.245 0.407
Al 0.356 0.842 0.133
Al 0.877 0.086 0.189
Al 0.406 0.907 0.336
Al 0.286 0.792 0.733
Al 0.186 0.230 0.395
Al 0.823 0.786 0.169
Al 0.414 0.106 0.200
Al 0.875 0.917 0.343
Te 0.076 0.686 0.095
Te 0.974 0.380 0.464
Te 0.141 0.123 0.850
Te 0.041 0.933 0.704
Te 0.786 0.702 0.886
Te 0.714 0.253 0.647
Te 0.660 0.016 0.448
Te 0.789 0.030 0.025
Te 0.757 0.577 0.638
Te 0.255 0.378 0.983
Te 0.441 0.671 0.350
Te 0.682 0.267 0.243
Te 0.545 0.661 0.094
Te 0.453 0.376 0.462
Te 0.676 0.215 0.843
Te 0.546 0.937 0.703
Te 0.288 0.747 0.889
Te 0.218 0.212 0.637
Te 0.163 0.993 0.434
Te 0.439 0.038 0.033
Te 0.249 0.605 0.610
Te 0.755 0.418 0.973
Te 0.788 0.669 0.323
Te 0.161 0.247 0.227
N 0.031 0.465 0.787
N 0.389 0.950 0.231
N 0.467 0.476 0.784
N 0.864 0.940 0.233
Ta has 5 to 7 Te/N at 2.00–3.06 Å (uncounted ones from 3.10); Al has 4 Te/N at 1.78–2.88 Å; Te–Te contacts of 2.76–2.89 Å.
Volume 29.55 Å³/atom. Energy +6.7 meV/atom.
By those neighbours, the Ta polyhedra share corners, edges and faces with one another and form chains; the Al polyhedra share corners and edges with one another and form chains. All the bonds between cations and anions together form sheets.

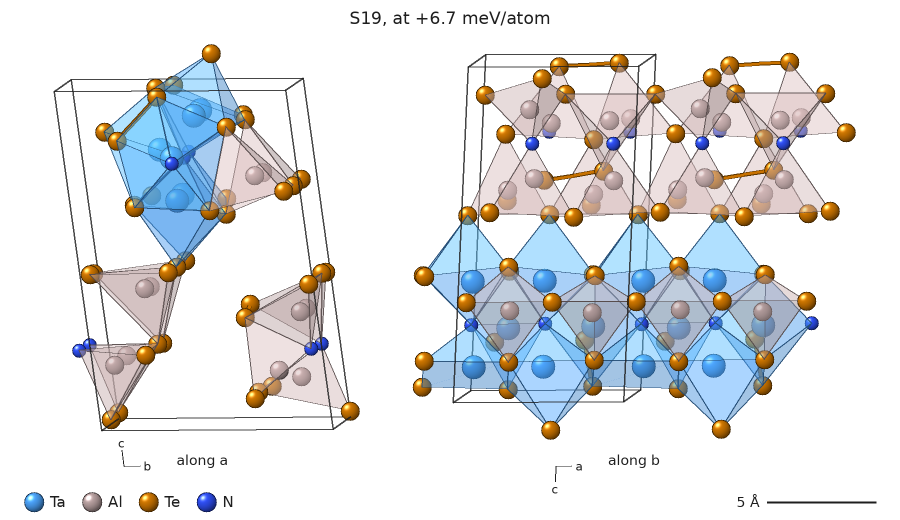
S19, at +6.7 meV/atom, seen along a (left) and along b (right), with its conventional cell outlined. Polyhedra are drawn round Ta and Al.

S20, with 44 atoms in the cell that was calculated:
P1; a 7.821, b 11.057, c 16.466, α 97.2, β 98.7, γ 107.7
Ta 0.046 0.537 0.223
Ta 0.262 0.449 0.102
Ta 0.403 0.587 0.348
Ta 0.580 0.643 0.209
Ta 0.678 0.455 0.102
Ta 0.814 0.586 0.347
Al 0.921 0.199 0.266
Al 0.271 0.771 0.600
Al 0.258 0.158 0.880
Al 0.648 0.900 0.800
Al 0.204 0.105 0.685
Al 0.395 0.194 0.268
Al 0.773 0.782 0.597
Al 0.789 0.165 0.882
Al 0.120 0.888 0.802
Al 0.695 0.113 0.681
Te 0.113 0.334 0.921
Te 0.443 0.632 0.533
Te 0.088 0.037 0.273
Te 0.085 0.376 0.601
Te 0.901 0.283 0.123
Te 0.182 0.756 0.341
Te 0.370 0.008 0.577
Te 0.787 0.961 0.966
Te 0.046 0.421 0.370
Te 0.513 0.614 0.032
Te 0.355 0.354 0.719
Te 0.308 0.737 0.760
Te 0.598 0.309 0.926
Te 0.936 0.637 0.532
Te 0.550 0.867 0.162
Te 0.616 0.065 0.305
Te 0.393 0.247 0.120
Te 0.711 0.797 0.369
Te 0.880 0.023 0.580
Te 0.137 0.954 0.966
Te 0.538 0.391 0.389
Te 0.028 0.608 0.069
Te 0.785 0.358 0.674
Te 0.791 0.726 0.749
N 0.322 0.527 0.224
N 0.195 0.048 0.782
N 0.763 0.533 0.223
N 0.704 0.062 0.780
Ta has 5 or 6 Te/N at 1.99–3.01 Å; Al has 4 Te/N at 1.78–2.82 Å; Te–Te contacts of 2.73–2.88 Å.
Volume 29.98 Å³/atom. Energy +7.1 meV/atom.

S21, with 44 atoms in the cell that was calculated:
P1; a 7.766, b 10.897, c 15.533, α 92.1, β 95.8, γ 108.5
Ta 0.390 0.418 0.788
Ta 0.154 0.504 0.905
Ta 0.054 0.408 0.652
Ta 0.822 0.325 0.796
Ta 0.753 0.513 0.905
Ta 0.638 0.420 0.650
Al 0.538 0.795 0.742
Al 0.240 0.268 0.368
Al 0.430 0.813 0.165
Al 0.901 0.072 0.156
Al 0.327 0.912 0.333
Al 0.051 0.789 0.734
Al 0.740 0.286 0.359
Al 0.045 0.866 0.161
Al 0.380 0.065 0.154
Al 0.851 0.936 0.327
Te 0.220 0.586 0.094
Te 0.048 0.379 0.465
Te 0.879 0.090 0.836
Te 0.357 0.951 0.700
Te 0.521 0.678 0.887
Te 0.269 0.248 0.637
Te 0.155 0.024 0.431
Te 0.584 0.985 0.056
Te 0.412 0.584 0.638
Te 0.883 0.325 0.977
Te 0.300 0.678 0.374
Te 0.989 0.297 0.240
Te 0.883 0.619 0.105
Te 0.561 0.407 0.455
Te 0.430 0.178 0.839
Te 0.842 0.926 0.685
Te 0.057 0.729 0.892
Te 0.734 0.206 0.626
Te 0.652 0.045 0.406
Te 0.104 0.038 0.037
Te 0.938 0.618 0.604
Te 0.418 0.379 0.971
Te 0.597 0.703 0.284
Te 0.477 0.289 0.233
N 0.105 0.433 0.782
N 0.293 0.908 0.212
N 0.687 0.469 0.778
N 0.915 0.941 0.220
Ta has 5 to 7 Te/N at 1.98–3.11 Å; Al has 4 or 5 Te/N at 1.77–2.90 Å; Te–Te contacts of 2.76–3.09 Å.
Volume 28.12 Å³/atom. Energy +7.1 meV/atom.

S24, with 44 atoms in the cell that was calculated:
P1; a 7.799, b 10.624, c 16.375, α 80.0, β 81.1, γ 85.2
Ta 0.205 0.537 0.764
Ta 0.879 0.455 0.884
Ta 0.949 0.582 0.638
Ta 0.685 0.642 0.777
Ta 0.466 0.458 0.886
Ta 0.539 0.583 0.639
Al 0.239 0.200 0.723
Al 0.296 0.776 0.401
Al 0.602 0.195 0.132
Al 0.126 0.919 0.190
Al 0.515 0.116 0.332
Al 0.764 0.198 0.717
Al 0.809 0.782 0.387
Al 0.141 0.183 0.115
Al 0.588 0.925 0.199
Al 0.036 0.120 0.315
Te 0.878 0.316 0.057
Te 0.045 0.627 0.452
Te 0.685 0.402 0.250
Te 0.024 0.039 0.717
Te 0.201 0.289 0.865
Te 0.225 0.750 0.645
Te 0.245 0.008 0.429
Te 0.250 0.985 0.025
Te 0.269 0.416 0.615
Te 0.633 0.621 0.954
Te 0.426 0.334 0.380
Te 0.362 0.748 0.242
Te 0.366 0.358 0.074
Te 0.556 0.635 0.452
Te 0.556 0.871 0.823
Te 0.525 0.068 0.680
Te 0.696 0.251 0.868
Te 0.733 0.791 0.618
Te 0.767 0.016 0.419
Te 0.599 0.986 0.036
Te 0.779 0.388 0.595
Te 0.143 0.615 0.916
Te 0.999 0.366 0.314
Te 0.864 0.768 0.223
N 0.925 0.531 0.763
N 0.563 0.082 0.227
N 0.487 0.528 0.763
N 0.093 0.077 0.213
Ta has 5 or 6 Te/N at 2.00–2.99 Å (uncounted ones from 3.08); Al has 3 or 4 Te/N at 1.79–2.77 Å; Te–Te contacts of 2.75–2.89 Å.
Volume 29.95 Å³/atom. Energy +7.6 meV/atom.
By those neighbours, the Ta polyhedra share corners, edges and faces with one another and form chains; the Al polyhedra share corners and edges with one another and form chains. All the bonds between cations and anions together form isolated groups and sheets.

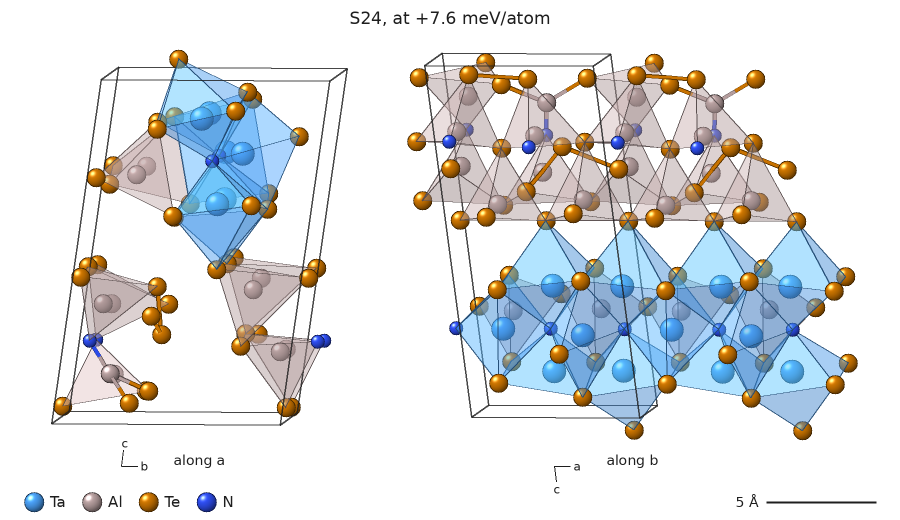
S24, at +7.6 meV/atom, seen along a (left) and along b (right), with its conventional cell outlined. Polyhedra are drawn round Ta and Al where four to nine neighbours enclose it.

The lowest state's formation energy from the elements is -0.538 eV per atom. It lies at +151.8 meV/atom against the lowest mixture of the competing phases that were tried. At 0 K in this potential, Ta3Al5Te12N2 is unstable against decomposition into AlN, Al2Te3, TaTe2 and TaTe3. In this potential, at 100 and 200 K Ta3Al5Te12N2 is unstable, and would split into Al2Te3, AlN, TaTe2 and TaTe3; at 300, 450, 600, 750 and 900 K it is unstable, and would split into Al2Te3, AlN, TaTe2 and TaTe4.
